# Thermoelectric transport: BaMgZnCd2O5, polymorph F3

The bands are VASP's, in r²SCAN, with a Hubbard U where the polymorph has one.

The nominal charges in BaMgZnCd2O5 are Ba +2, Mg +2, Zn +2, Cd +2 and O -2.

## Thermoelectric transport in BaMgZnCd2O5 (F3)

The values are those of one ordering, S1, which stands for 97% of the polymorph at 300 K. The other orderings are left out, and so is the scattering by disorder. The bands, and any rates of scattering, are those of the calculation of the carriers.

### From the bands alone

The Seebeck coefficient S is the mean entropy that a carrier takes with it, over its charge. It depends on how the time between collisions changes with energy, and not on its size, so with few carriers, all of one kind, the bands nearly settle it. Rigid bands are filled to each doping. Two simple models show how much it hangs on the scattering: one time for all carriers, and a rate in proportion to the density of states, as sound waves give. σ/τ is the conductivity for each second of that one time. A mean S is tr(σS)/tr σ, in which each direction counts by its conductivity, so off-diagonal terms can put it outside the three entries shown. The second model's rate can turn the sign of S, which is that model's doing and no prediction. Where heat excites about as many carriers as the doping gives, electrons and holes cancel in S, which then hangs on the gap and on the ratio of their times.

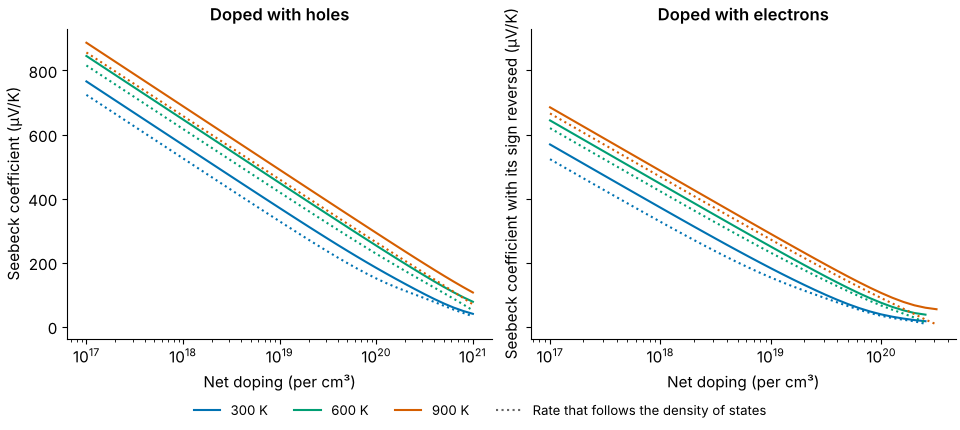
The Seebeck coefficient of BaMgZnCd2O5 (F3) from its bands alone, for grains side by side. Solid lines give every carrier the same time between collisions, and dotted ones a rate of scattering in proportion to the density of states.

With holes, BoltzTraP2's sums give the following, with S in μV/K:

| T (K) | Net doping per cm³ | Fermi level into the band (eV) | S xx | S yy | S zz | Mean S | Mean S in the second model | σ/τ (S/(m s)) |
| --- | --- | --- | --- | --- | --- | --- | --- | --- |
| 300 | 10¹⁷ | −0.171 | +765 | +764 | +857 | +766 | +724 | 2.07×10¹⁵ |
| 300 | 3×10¹⁷ | −0.142 | +670 | +669 | +763 | +671 | +629 | 6.22×10¹⁵ |
| 300 | 10¹⁸ | −0.111 | +566 | +565 | +659 | +568 | +526 | 2.07×10¹⁶ |
| 300 | 3×10¹⁸ | −0.082 | +472 | +471 | +564 | +473 | +431 | 6.21×10¹⁶ |
| 300 | 10¹⁹ | −0.050 | +369 | +368 | +461 | +370 | +329 | 2.07×10¹⁷ |
| 300 | 3×10¹⁹ | −0.019 | +277 | +276 | +367 | +278 | +238 | 6.18×10¹⁷ |
| 300 | 10²⁰ | +0.022 | +183 | +182 | +271 | +183 | +150 | 2.04×10¹⁸ |
| 300 | 3×10²⁰ | +0.078 | +104 | +104 | +215 | +105 | +91 | 6.04×10¹⁸ |
| 300 | 10²¹ | +0.209 | +40 | +39 | +82 | +40 | +32 | 1.94×10¹⁹ |
| 600 | 10¹⁷ | −0.389 | +844 | +842 | +986 | +845 | +816 | 2.01×10¹⁵ |
| 600 | 3×10¹⁷ | −0.333 | +749 | +748 | +892 | +751 | +721 | 6.02×10¹⁵ |
| 600 | 10¹⁸ | −0.270 | +646 | +644 | +788 | +647 | +617 | 2.01×10¹⁶ |
| 600 | 3×10¹⁸ | −0.213 | +551 | +549 | +693 | +552 | +523 | 6.02×10¹⁶ |
| 600 | 10¹⁹ | −0.150 | +447 | +446 | +589 | +449 | +420 | 2.01×10¹⁷ |
| 600 | 3×10¹⁹ | −0.091 | +353 | +352 | +494 | +355 | +326 | 6.01×10¹⁷ |
| 600 | 10²⁰ | −0.021 | +252 | +250 | +388 | +253 | +227 | 2.00×10¹⁸ |
| 600 | 3×10²⁰ | +0.058 | +162 | +160 | +286 | +163 | +143 | 5.92×10¹⁸ |
| 600 | 10²¹ | +0.202 | +74 | +71 | +161 | +78 | +51 | 1.88×10¹⁹ |
| 900 | 10¹⁷ | −0.627 | +884 | +882 | +1131 | +887 | +856 | 1.93×10¹⁵ |
| 900 | 3×10¹⁷ | −0.541 | +790 | +787 | +1037 | +792 | +762 | 5.78×10¹⁵ |
| 900 | 10¹⁸ | −0.448 | +686 | +683 | +934 | +688 | +658 | 1.93×10¹⁶ |
| 900 | 3×10¹⁸ | −0.363 | +591 | +589 | +839 | +594 | +563 | 5.78×10¹⁶ |
| 900 | 10¹⁹ | −0.269 | +488 | +485 | +735 | +490 | +460 | 1.93×10¹⁷ |
| 900 | 3×10¹⁹ | −0.181 | +393 | +390 | +640 | +396 | +365 | 5.77×10¹⁷ |
| 900 | 10²⁰ | −0.081 | +290 | +287 | +536 | +293 | +263 | 1.91×10¹⁸ |
| 900 | 3×10²⁰ | +0.023 | +198 | +195 | +442 | +200 | +171 | 5.66×10¹⁸ |
| 900 | 10²¹ | +0.183 | +103 | +99 | +359 | +107 | +69 | 1.76×10¹⁹ |

With four different tenths of the k-points left out of the fit, the mean S at 300 K and 10¹⁹ holes per cm³ is +370.3, +370.4, +370.7 and +370.3.

With electrons, BoltzTraP2's sums give the following, with S in μV/K:

| T (K) | Net doping per cm³ | Fermi level into the band (eV) | S xx | S yy | S zz | Mean S | Mean S in the second model | σ/τ (S/(m s)) |
| --- | --- | --- | --- | --- | --- | --- | --- | --- |
| 300 | 10¹⁷ | −0.108 | −578 | −577 | −506 | −569 | −523 | 6.40×10¹⁵ |
| 300 | 3×10¹⁷ | −0.080 | −483 | −483 | −411 | −475 | −429 | 1.92×10¹⁶ |
| 300 | 10¹⁸ | −0.048 | −380 | −380 | −307 | −372 | −327 | 6.37×10¹⁶ |
| 300 | 3×10¹⁸ | −0.017 | −287 | −287 | −213 | −279 | −239 | 1.89×10¹⁷ |
| 300 | 10¹⁹ | +0.023 | −190 | −189 | −110 | −182 | −153 | 6.12×10¹⁷ |
| 300 | 3×10¹⁹ | +0.076 | −107 | −107 | −23 | −102 | −91 | 1.72×10¹⁸ |
| 300 | 10²⁰ | +0.203 | −39 | −39 | +24 | −38 | −34 | 5.09×10¹⁸ |
| 600 | 10¹⁷ | −0.270 | −650 | −649 | −560 | −644 | −620 | 5.77×10¹⁵ |
| 600 | 3×10¹⁷ | −0.213 | −556 | −555 | −466 | −549 | −525 | 1.73×10¹⁶ |
| 600 | 10¹⁸ | −0.150 | −452 | −451 | −362 | −446 | −422 | 5.76×10¹⁶ |
| 600 | 3×10¹⁸ | −0.091 | −358 | −357 | −267 | −352 | −329 | 1.72×10¹⁷ |
| 600 | 10¹⁹ | −0.022 | −255 | −254 | −162 | −250 | −231 | 5.65×10¹⁷ |
| 600 | 3×10¹⁹ | +0.056 | −164 | −163 | −67 | −160 | −147 | 1.64×10¹⁸ |
| 600 | 10²⁰ | +0.199 | −76 | −75 | +19 | −74 | −66 | 5.01×10¹⁸ |
| 600 | 3×10²⁰ | +0.497 | −35 | −34 | −162 | −36 | +2 | 1.31×10¹⁹ |
| 900 | 10¹⁷ | −0.448 | −690 | −688 | −595 | −685 | −666 | 5.43×10¹⁵ |
| 900 | 3×10¹⁷ | −0.362 | −595 | −594 | −500 | −590 | −571 | 1.63×10¹⁶ |
| 900 | 10¹⁸ | −0.268 | −491 | −490 | −397 | −487 | −468 | 5.42×10¹⁶ |
| 900 | 3×10¹⁸ | −0.181 | −397 | −396 | −302 | −392 | −374 | 1.62×10¹⁷ |
| 900 | 10¹⁹ | −0.081 | −294 | −292 | −198 | −289 | −272 | 5.36×10¹⁷ |
| 900 | 3×10¹⁹ | +0.023 | −201 | −200 | −103 | −197 | −182 | 1.57×10¹⁸ |
| 900 | 10²⁰ | +0.189 | −107 | −105 | −30 | −105 | −89 | 4.91×10¹⁸ |
| 900 | 3×10²⁰ | +0.483 | −54 | −53 | −141 | −55 | −10 | 1.30×10¹⁹ |

With four different tenths of the k-points left out of the fit, the mean S at 300 K and 10¹⁹ electrons per cm³ is −182.2, −182.3, −183.1 and −182.3.

### Limits

The error bar on a Seebeck coefficient from the bands alone is its largest change when a tenth of the k-points is left out of the fit. That covers the sampling alone, and not the functional or the model. Along [−1 1 0] and [0 0 1] the holes' mass is over 3, so their motion that way would be by hopping, and band transport's values along it aren't to be believed. Spin–orbit coupling is left out of S1, though heavy elements make up much of a band edge in the run that relaxed the cell, so that side's mass is uncertain. No power factor is given. It would need the static permittivity and the elastic constants of this cell from DFT. The bands are taken as rigid, and as they are at 0 K. Whether the crystal can be doped so far, or survives these temperatures, isn't decided here.
